# Growing a film: the amorphous limit and substrates: TlPd2Cl5, polymorph S1

The nominal charges in TlPd2Cl5 are Tl +1, Pd +2 and Cl -1.

Five copies of S1, of 96 atoms each, were melted in the learned potential at 2000 K, which is superheated and no melting point, and held there for 8 ps. Each liquid was relaxed as it stood, and also cooled from 1500 to 400 K at 34.4 K/ps and then relaxed.

To melt it, the crystal was expanded and heated in steps. The slowest element's mean square displacement in each step, as the median of the five, and then in each held liquid over its second half:
```
1200 K  0.67 Å²
1600 K  1.66 Å²
2000 K  6.54 Å²
in the liquids: 22.2 15.9 24.5 13.0 9.7 Å²
```

Energies in meV/atom at 0 K. Strongest Bragg peak (S1 has 0.93; above 0.5 not counted as a glass). Share of the nominal anions bonded to another one.
```
melt  quench   E - E(S1)  V/V(S1)  Bragg peak  paired anions
   1  at once     +129.5     1.10        0.24           0.03
   2  at once     +115.9     1.11        0.13           0.03
   3  at once     +151.3     1.13        0.16           0.03
   4  at once     +113.4     1.11        0.16           0.03
   5  at once     +106.1     1.15        0.16           0.03
   1  cooled       +74.1     1.13        0.21           0.03
   2  cooled       +75.1     1.15        0.15           0.00
   3  cooled       +81.0     1.16        0.14           0.00
   4  cooled       +56.8     1.15        0.21           0.00
   5  cooled       +53.9     1.14        0.20           0.00
at once: 5 glasses, lowest +106.1, mean +123.2, standard deviation 17.8
cooled: 5 glasses, lowest +53.9, mean +68.2, standard deviation 12.0
```

The samples are small and were cooled in picoseconds, so a real amorphous film would lie lower, and the limit is an upper bound. The standard deviation is between melts, and leaves out the error of the potential. Only lattices were compared, with nothing calculated of the interface or of reactions at it. Matches in large cells often arise by chance.

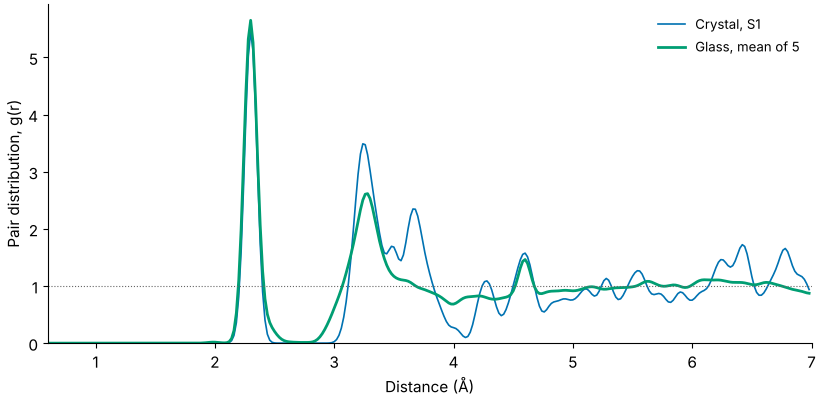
The pair distribution of all atoms in S1 and in the cooled glasses, broadened by 0.05 Å.

Each close polymorph's matches follow. Planes are indexed in the conventional cell on the first line, and a positive strain stretches the film.

```
S1: P-1, a b c 6.445 6.799 9.267, angles 108.0 95.4 95.7, from DFT
substrate  face        film plane  cells, film:substrate  area (Å²)  film's strains (%)
Ge         (1 1 1)     (1 0 -1)                      1:5       69.2  +1.92 -1.98
GaAs       (1 1 1)     (1 0 -1)                      1:5       69.1  +1.83 -2.06
MgO        (0 0 1)     (1 -1 0)                      1:9       78.9  +1.13 -0.64
substrates that match: 3 of 29
```

```
S4: P-1, a b c 6.511 6.539 9.595, angles 103.0 93.0 105.9, from DFT
substrate  face        film plane  cells, film:substrate  area (Å²)  film's strains (%)
Cu         (1 1 1)     (1 0 -1)                     1:13       71.4  +2.79 +0.24
substrates that match: 1 of 29
```

```
S10: P-1, a b c 7.695 7.721 8.108, angles 98.5 104.5 118.1, from DFT
substrate  face        film plane  cells, film:substrate  area (Å²)  film's strains (%)
MgO        (1 1 1)     (0 0 1)                       1:7       53.1  +2.64 -1.26
Au         (1 1 1)     (0 1 -1)                      1:9       65.6  +1.60 -2.91
KCl        (0 0 1)     (1 -1 0)                      2:6      116.5  +0.29 -2.09
GaP        (0 0 1)     (0 1 0)                       2:8      118.3  +0.17 -2.22
Si         (0 0 1)     (0 1 0)                       2:8      118.1  +0.09 -2.30
CaF2       (0 0 1)     (0 1 0)                       2:8      117.2  -0.31 -2.69
substrates that match: 7 of 29, the first 6 shown
```

```
S17: P2_1, a b c 5.493 8.139 8.934, angles 90.0 99.7 90.0, from DFT
substrate  face        film plane  cells, film:substrate  area (Å²)  film's strains (%)
KTaO3      (1 1 0)     (0 0 1)                       1:2       44.8  +2.52 -2.15
GaAs       (1 1 0)     (0 0 1)                       1:2       45.1  +2.85 -1.83
Ge         (1 1 0)     (0 0 1)                       1:2       45.2  +2.93 -1.75
Pt         (1 1 1)     (0 1 1)                      1:10       66.8  +1.45 +0.02
MgO        (1 1 0)     (1 1 0)                       1:7       86.8  +0.09 -0.74
GaP        (0 0 1)     (0 0 1)                       2:6       88.8  +0.24 -0.98
substrates that match: 14 of 29, the first 6 shown
```

```
S7: P2_1/c, a b c 4.708 22.725 7.759, angles 90.0 105.9 90.0, from DFT
substrate  face        film plane  cells, film:substrate  area (Å²)  film's strains (%)
KBr        (0 0 1)     (0 0 1)                       1:5      106.8  +1.70 -1.82
CdTe       (0 0 1)     (0 0 1)                       1:5      106.4  +1.49 -2.02
Pt         (1 1 1)     (0 0 1)                      1:16      106.9  +2.20 -2.20
MgF2       (0 0 1)     (0 0 1)                       1:5      105.6  +1.10 -2.40
TiO2       (0 0 1)     (0 0 1)                       1:5      105.0  +0.83 -2.66
substrates that match: 5 of 29
```

```
S8: Pc, a b c 4.762 11.311 7.715, angles 90.0 106.4 90.0, from DFT
substrate  face        film plane  cells, film:substrate  area (Å²)  film's strains (%)
Pt         (1 1 1)     (0 0 1)                       1:8       53.5  +1.05 -1.76
CaF2       (0 0 1)     (1 0 0)                       1:6       87.9  +1.52 -0.78
KTaO3      (1 1 0)     (1 0 -1)                      1:4       89.7  +1.58 -0.43
Si         (0 0 1)     (1 0 0)                       1:6       88.6  +1.92 -0.38
GaP        (0 0 1)     (1 0 0)                       1:6       88.8  +2.01 -0.29
SrTiO3     (1 1 0)     (1 0 0)                       1:4       85.9  +1.03 -2.55
substrates that match: 12 of 29, the first 6 shown
```

```
S5: C2/c, a b c 17.130 5.000 10.148, angles 90.0 112.9 90.0, from DFT
substrate  face        film plane  cells, film:substrate  area (Å²)  film's strains (%)
Cu         (1 1 1)     (0 0 1)                       1:8       43.9  +1.83 +0.72
Au         (1 1 1)     (2 0 -1)                      1:7       51.0  +0.51 -2.55
MgO        (1 1 1)     (2 0 -1)                      1:7       53.1  +2.56 -0.56
LiF        (0 0 1)     (0 0 1)                      2:11       87.0  +2.09 -0.50
TiO2       (0 0 1)     (1 0 0)                       2:5      105.0  +2.48 +0.98
Pt         (1 1 1)     (1 0 0)                      2:15      100.2  +1.46 -2.63
substrates that match: 8 of 29, the first 6 shown
```

```
S9: P1, a b c 4.613 7.799 23.103, angles 86.6 85.6 74.2, from DFT
substrate  face        film plane  cells, film:substrate  area (Å²)  film's strains (%)
CdTe       (1 1 1)     (0 1 1)                       1:6      110.6  +0.81 -0.68
substrates that match: 1 of 29
```

```
S6: P2/c, a b c 8.111 5.045 9.996, angles 90.0 100.7 90.0, from DFT
substrate  face        film plane  cells, film:substrate  area (Å²)  film's strains (%)
Au         (1 1 1)     (1 0 -1)                      1:8       58.3  -0.35 -0.39
MgO        (1 1 1)     (1 0 -1)                      1:8       60.7  +1.68 +1.63
Al2O3      (0 1 -1 2)  (1 0 1)                       1:3       72.9  +1.83 +1.43
Cu         (1 1 1)     (1 0 -2)                     1:16       87.8  +0.23 -0.19
LiF        (0 0 1)     (0 1 0)                      1:10       79.1  +1.45 -2.15
LiNbO3     (0 0 0 1)   (1 0 -2)                      1:4       90.6  +1.81 +1.39
substrates that match: 11 of 29, the first 6 shown
```

```
S12: P2_1/m, a b c 4.746 10.345 8.066, angles 90.0 97.8 90.0, from DFT
substrate  face        film plane  cells, film:substrate  area (Å²)  film's strains (%)
Al2O3      (0 1 -1 2)  (0 0 1)                       1:2       48.6  +0.07 -1.07
Cu         (1 1 1)     (1 0 -1)                     1:16       87.8  -0.75 -2.65
Au         (1 1 1)     (1 0 -1)                     1:12       87.5  -0.95 -2.85
BaF2       (0 0 1)     (0 1 0)                       2:4       76.0  +2.87 -2.56
MgO        (1 1 1)     (1 0 -1)                     1:12       91.1  +1.06 -0.87
LiNbO3     (0 0 0 1)   (1 0 -1)                      1:4       90.6  +0.82 -1.11
substrates that match: 7 of 29, the first 6 shown
```

Those substrates' conventional cells, in Å, as relaxed in r²SCAN+rVV10:
```
Ge       Fd-3m     5.654 5.654 5.654
GaAs     F-43m     5.649 5.649 5.649
MgO      Fm-3m     4.187 4.187 4.187
Cu       Fm-3m     3.561 3.561 3.561
Au       Fm-3m     4.103 4.103 4.103
KCl      Fm-3m     6.230 6.230 6.230
GaP      F-43m     5.439 5.439 5.439
Si       Fd-3m     5.434 5.434 5.434
CaF2     Fm-3m     5.413 5.413 5.413
KTaO3    Pm-3m     3.982 3.982 3.982
Pt       Fm-3m     3.929 3.929 3.929
KBr      Fm-3m     6.537 6.537 6.537
CdTe     F-43m     6.523 6.523 6.523
MgF2     P4_2/mnm  4.595 4.595 3.030
TiO2     P4_2/mnm  4.583 4.583 2.951
SrTiO3   Pm-3m     3.897 3.897 3.897
LiF      Fm-3m     3.977 3.977 3.977
Al2O3    R-3c      4.750 4.750 12.962
LiNbO3   R3c       5.115 5.115 13.844
BaF2     Fm-3m     6.166 6.166 6.166
```
